# The vibrations of MnVFeCl8

The nominal charges in MnVFeCl8 are Mn +2, V +4, Fe +2 and Cl -1. These are the harmonic vibrations of its low states, in a learned interatomic potential.

## S1, at 0.0 meV/atom

Harmonic phonons, in a supercell of 44 atoms: the mean frequency is 5.70 THz and the highest 10.74 THz.
At Γ, in THz: 0.00 0.00 0.00 1.58 2.04 2.19 2.21 2.42 2.50 2.51 2.51 2.68 2.92 2.96 3.14 3.17 3.25 3.26 3.51 3.86 3.98 3.99 3.99 4.08 4.33 4.47 4.58 4.63 5.05 5.08 5.13 5.29 5.30 5.31 5.64 6.12 6.15 6.16 6.59 6.60 6.70 6.74 6.78 7.18 7.23 7.26 7.46 7.46 7.58 7.61 8.09 8.16 8.35 8.72 8.97 8.99 8.99 9.29 9.42 9.43 10.01 10.11 10.42 10.53 10.55 10.66
At the few wave vectors tested for instability, no mode lies below 0.3i THz.
The zero-point energy is 35.4 meV/atom. The vibrational free energy is -15.1 meV/atom at 300 K and -309.5 at 900 K, with entropies of 3.83 and 7.02 k per atom.

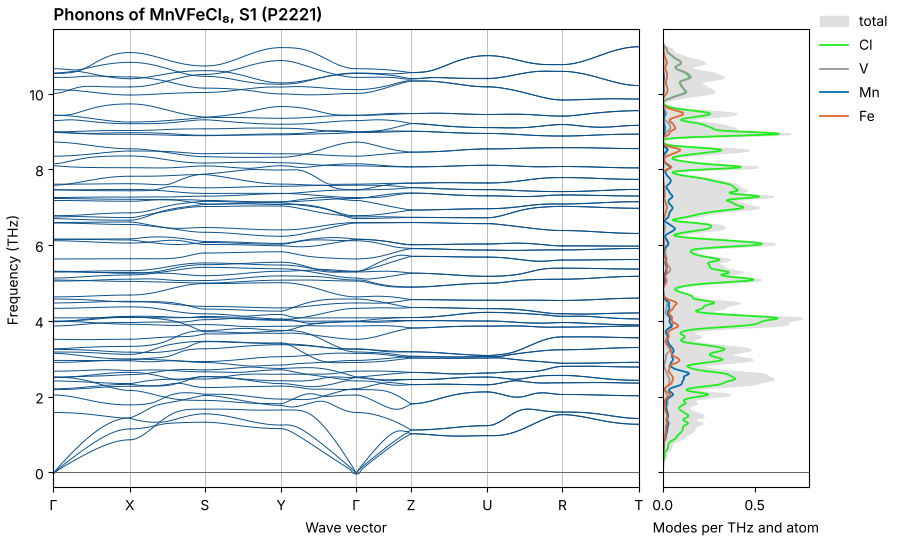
The phonon dispersion of S1, the lowest state, and its density of states by element, from finite displacements in a supercell of 704 atoms in the learned potential, with no splitting of longitudinal and transverse optical modes at Γ. No branch is imaginary by more than 0.1i THz. The top tenth of the frequency range, which ends near 11.3 THz, is 45% V and 44% Cl by kinetic energy, and the lowest 15% of the modes are 65% Cl and 16% Mn.

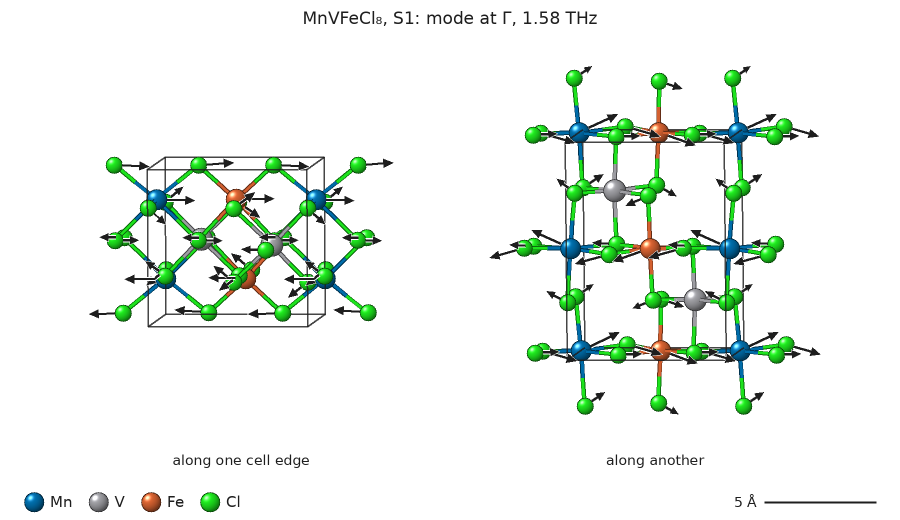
The lowest optical mode at Γ, in S1: 1.58 THz (53 cm⁻¹). By kinetic energy it is 54% Cl, 25% Mn and 21% Fe. The arrows give the atoms' displacements, much enlarged and seen along two edges of the cell. Those under 15% of the largest are left out.

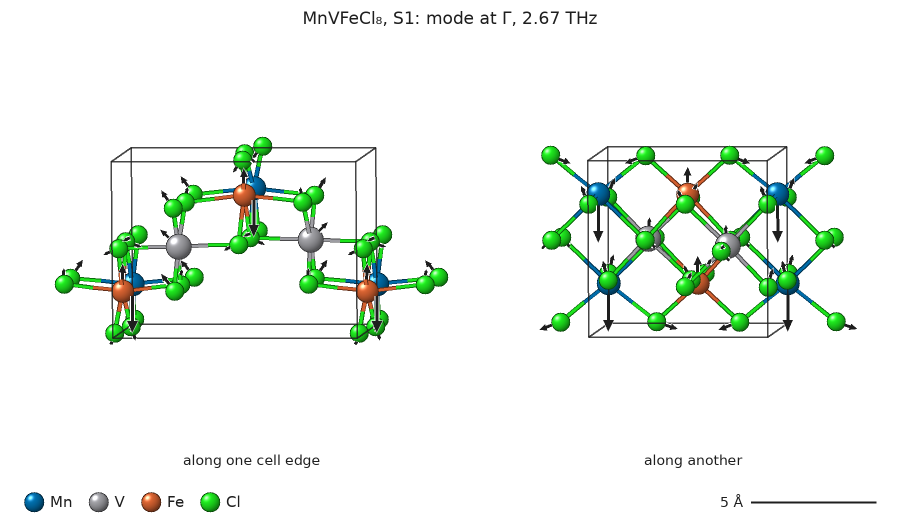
The mode at Γ in which Mn carries most of the motion, in S1: 2.67 THz (89 cm⁻¹). By kinetic energy it is 57% Mn, 26% Cl and 11% Fe. The arrows give the atoms' displacements, much enlarged and seen along two edges of the cell. Those under 15% of the largest are left out.

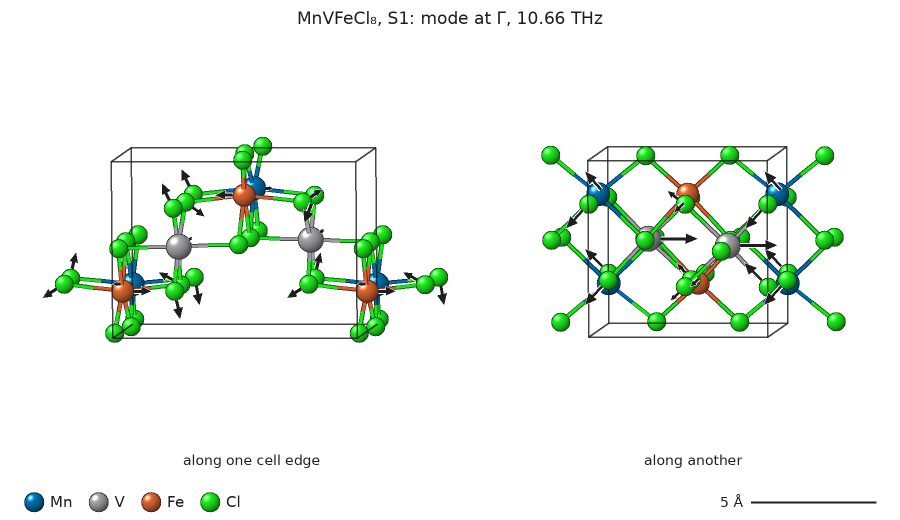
The highest mode at Γ, in S1: 10.66 THz (355 cm⁻¹). By kinetic energy it is 44% V, 43% Cl and 11% Fe. The arrows give the atoms' displacements, much enlarged and seen along two edges of the cell. Those under 15% of the largest are left out.

## S2, at +0.1 meV/atom

Harmonic phonons, in a supercell of 66 atoms: the mean frequency is 5.67 THz and the highest 10.95 THz.
At Γ, in THz: 0.00 0.00 0.00 1.26 1.47 1.57 2.01 2.18 2.59 2.77 2.81 2.88 2.91 3.03 3.11 3.29 3.37 3.42 3.58 3.66 3.71 4.20 4.30 4.30 4.48 4.66 4.71 4.86 4.96 5.12 5.17 5.26 5.44 5.51 5.66 5.95 6.03 6.32 6.54 6.58 6.58 6.85 6.86 7.09 7.13 7.16 7.26 7.34 7.55 7.73 7.85 7.96 8.33 8.39 8.63 8.75 8.81 8.82 9.00 9.40 9.97 10.01 10.13 10.37 10.53 10.83
This small supercell only interpolates most wave vectors, so imaginary modes in it are weak evidence of instability. They came out at q = (0, 0.5, 0.5), 0.84i THz; q = (0, 0.5, 0), 0.73i THz.
The zero-point energy is 35.1 meV/atom. The vibrational free energy is -16.0 meV/atom at 300 K and -312.3 at 900 K, with entropies of 3.87 and 7.05 k per atom.

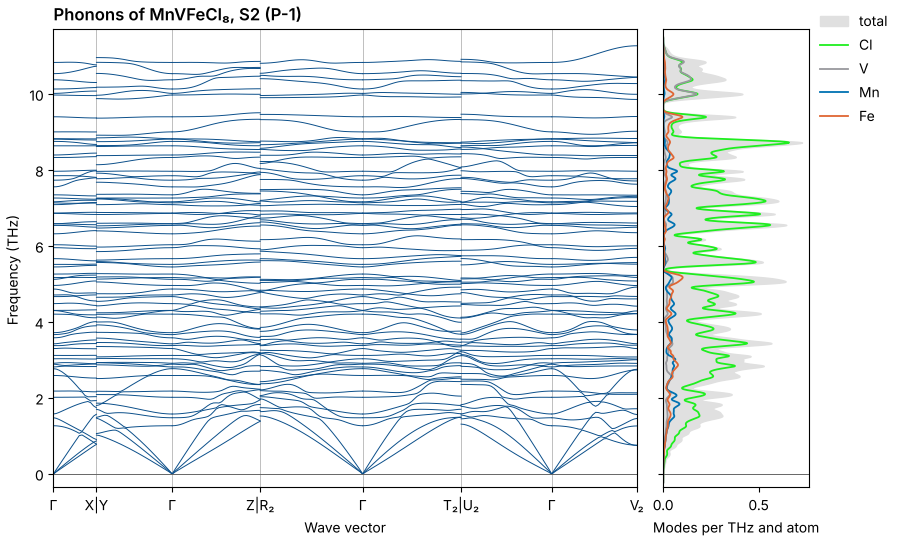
The phonon dispersion of S2, at +0.1 meV/atom, and its density of states by element, from finite displacements in a supercell of 704 atoms in the learned potential, with no splitting of longitudinal and transverse optical modes at Γ. No branch is imaginary. The search's smaller supercell had given 0.84i THz at q = (0, 0.5, 0.5), which this one doesn't bear out. The top tenth of the frequency range, which ends near 11.3 THz, is 46% Cl and 46% V by kinetic energy, and the lowest 15% of the modes are 62% Cl and 17% Mn.

## S3, at +0.1 meV/atom

Harmonic phonons, in a supercell of 66 atoms: the mean frequency is 5.67 THz and the highest 10.95 THz.
At Γ, in THz: 0.00 0.00 0.00 1.24 1.35 1.46 2.10 2.19 2.68 2.80 2.84 2.92 3.00 3.01 3.10 3.26 3.42 3.48 3.67 3.69 3.79 4.16 4.30 4.33 4.46 4.62 4.78 4.92 4.97 5.10 5.14 5.21 5.44 5.51 5.68 5.92 5.98 6.30 6.49 6.52 6.59 6.78 6.89 7.13 7.14 7.22 7.26 7.38 7.57 7.71 7.84 8.04 8.39 8.49 8.57 8.82 8.82 8.88 8.93 9.33 9.91 9.96 10.19 10.21 10.61 10.80
At the few wave vectors tested for instability, no mode lies below 0.3i THz.
The zero-point energy is 35.2 meV/atom. The vibrational free energy is -15.6 meV/atom at 300 K and -310.8 at 900 K, with entropies of 3.85 and 7.04 k per atom.

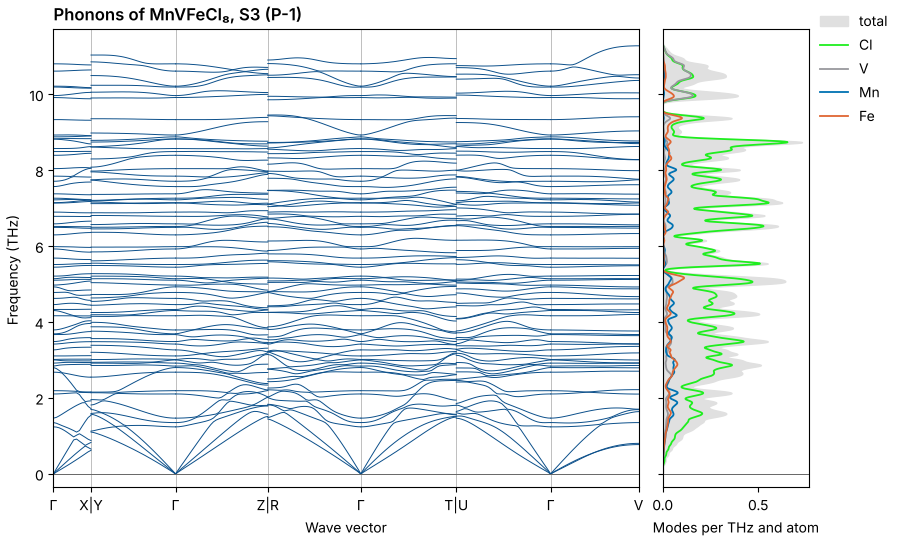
The phonon dispersion of S3, at +0.1 meV/atom, and its density of states by element, from finite displacements in a supercell of 704 atoms in the learned potential, with no splitting of longitudinal and transverse optical modes at Γ. No branch is imaginary. The top tenth of the frequency range, which ends near 11.3 THz, is 47% Cl and 46% V by kinetic energy, and the lowest 15% of the modes are 62% Cl and 17% Mn.
